# The statistical mechanics of KRbAgSn3F9

The nominal charges in KRbAgSn3F9 are K +1, Rb +1, Ag +1, Sn +2 and F -1. This works out the orderings within each of its polymorphs, which polymorph is lowest at each temperature, and whether it would split into other compounds. These energies come from a learned interatomic potential, not from DFT, and are for static structures at zero pressure. Heights are in meV per atom above the lowest state that the search found. A structure is given by its space group, its conventional cell in Å and degrees, and one atom of each site, with its Wyckoff position and fractional coordinates. Wave vectors and meshes refer to the primitive cell that was calculated, which isn't always the one printed. An atom's neighbours are those within 1.2 times the distance of its nearest, with each distance scaled by the two atoms' covalent radii, and any within the sum of those radii.

## Exchanges

The energy in eV to exchange two atoms and relax, from the cheapest to the dearest exchange tried:
In S1, in a cell of 30 atoms: K with Rb, 0.02 to 0.09; K with Ag, 1.24 to 2.05; K with Sn, 1.10 to 2.71; Rb with Ag, 1.34 to 2.19; Rb with Sn, 1.03 to 2.83; Ag with Sn, 2.03 to 4.03.
In S43, in a cell of 60 atoms: K with Rb, 0.05 to 0.08; K with Ag, 1.70 to 1.75; K with Sn, 1.39 to 3.11; Rb with Ag, 1.87 to 1.98; Rb with Sn, 1.23 to 2.93; Ag with Sn, 2.19 to 3.49.
In S57, in a cell of 60 atoms: K with Rb, 0.02 to 0.05; K with Ag, 1.63 to 1.80; K with Sn, 1.35 to 3.11; Rb with Ag, 1.88 to 1.99; Rb with Sn, 1.36 to 3.25; Ag with Sn, 2.19 to 3.70.
In S60, in a cell of 60 atoms: K with Rb, -0.04 to 0.04; K with Ag, 1.65 to 1.81; K with Sn, 1.42 to 3.13; Rb with Ag, 1.84 to 2.02; Rb with Sn, 1.27 to 3.27; Ag with Sn, 1.78 to 3.47.
In S64, in a cell of 60 atoms: K with Rb, -0.05 to 0.04; K with Ag, 1.65 to 1.79; K with Sn, 1.23 to 2.98; Rb with Ag, 1.82 to 2.02; Rb with Sn, 1.29 to 3.04; Ag with Sn, 2.13 to 3.50.
In S65, in a cell of 60 atoms: K with Rb, -0.02 to 0.03; K with Ag, 1.61 to 1.82; K with Sn, 1.24 to 3.13; Rb with Ag, 1.84 to 2.02; Rb with Sn, 1.30 to 2.83; Ag with Sn, 0.73 to 3.45.
In S69, in a cell of 60 atoms: K with Rb, -0.06 to 0.02; K with Ag, 1.69 to 1.76; K with Sn, 1.42 to 3.30; Rb with Ag, 1.77 to 1.99; Rb with Sn, 1.31 to 3.01; Ag with Sn, 0.80 to 3.86.
In S274, in a cell of 60 atoms: K with Rb, 0.02; K with Ag, 2.10 to 2.30; K with Sn, 1.29 to 3.34; Rb with Ag, 2.20 to 2.42; Rb with Sn, 0.98 to 3.13; Ag with Sn, 2.50 to 4.46.
In S279, in a cell of 60 atoms: K with Rb, 0.01 to 0.02; K with Ag, 1.94 to 2.44; K with Sn, 1.00 to 3.05; Rb with Ag, 1.86 to 2.29; Rb with Sn, 0.92 to 3.30; Ag with Sn, 1.05 to 4.35.
In S289, in a cell of 60 atoms: K with Rb, -0.02; K with Ag, 1.88 to 2.22; K with Sn, 1.04 to 3.27; Rb with Ag, 1.91 to 2.24; Rb with Sn, 1.17 to 3.29; Ag with Sn, 1.99 to 4.35.
In S310, in a cell of 60 atoms: K with Rb, -0.03 to -0.02; K with Ag, 2.12 to 2.20; K with Sn, 0.99 to 3.12; Rb with Ag, 2.09 to 2.19; Rb with Sn, 1.26 to 3.22; Ag with Sn, 1.78 to 4.30.
In S357, in a cell of 30 atoms: K with Rb, 0.08 to 0.10; K with Ag, 1.39 to 1.46; K with Sn, 1.01 to 2.25; Rb with Ag, 1.46; Rb with Sn, 0.92 to 1.76; Ag with Sn, 2.22 to 2.59.
In S1879, in a cell of 60 atoms: K with Rb, -0.04 to 0.03; K with Ag, 0.94 to 1.37; K with Sn, 0.52 to 1.35; Rb with Ag, 0.72 to 1.38; Rb with Sn, 0.60 to 1.23; Ag with Sn, 1.28 to 2.13.

## Framework F1

Framework F1 was taken from state S1. In its cell of 30 atoms, K, Rb and Ag share sites, which gives 90 arrangements. With the shared sites taken as alike it has space group P1, and 1 symmetry operations map the cell on itself. Symmetry leaves 90 distinct ones, and all were relaxed. In 76 the atoms left the framework as they relaxed. Most random orderings don't keep this framework.

At 300 K, kT = 0.02585 eV. For F1, the 10 largest terms g exp(−ΔE/kT), with ΔE in eV for the cell of 30 atoms above its lowest ordering, and g the number of arrangements that an ordering stands for:
1 × exp(−0.0000/0.02585) = 1
1 × exp(−0.0040/0.02585) = 0.858
1 × exp(−0.0121/0.02585) = 0.6257
1 × exp(−0.0221/0.02585) = 0.4247
1 × exp(−0.0902/0.02585) = 0.03055
1 × exp(−0.0904/0.02585) = 0.03023
1 × exp(−1.2039/0.02585) = 5.955e-21
1 × exp(−1.2040/0.02585) = 5.934e-21
1 × exp(−1.2352/0.02585) = 1.779e-21
1 × exp(−1.2355/0.02585) = 1.757e-21
The other 80 orderings add 0.
Z = 2.969, so F = −kT ln Z = -0.0281 eV for the cell, or -0.94 meV/atom. The mean ΔE is 0.0087 eV, so S = ln Z + ⟨ΔE⟩/kT = 1.088 + 0.337 = 1.425 k for the cell, against ln 90 = 4.500 k for a random arrangement.

At 900 K, kT = 0.07756 eV. For F1, the 10 largest terms g exp(−ΔE/kT), with ΔE in eV for the cell of 30 atoms above its lowest ordering, and g the number of arrangements that an ordering stands for:
1 × exp(−0.0000/0.07756) = 1
1 × exp(−0.0040/0.07756) = 0.9502
1 × exp(−0.0121/0.07756) = 0.8553
1 × exp(−0.0221/0.07756) = 0.7517
1 × exp(−0.0902/0.07756) = 0.3126
1 × exp(−0.0904/0.07756) = 0.3115
1 × exp(−1.2039/0.07756) = 1.813e-07
1 × exp(−1.2040/0.07756) = 1.81e-07
1 × exp(−1.2352/0.07756) = 1.212e-07
1 × exp(−1.2355/0.07756) = 1.207e-07
The other 80 orderings add 1e-06.
Z = 4.181, so F = −kT ln Z = -0.1110 eV for the cell, or -3.70 meV/atom. The mean ΔE is 0.0208 eV, so S = ln Z + ⟨ΔE⟩/kT = 1.431 + 0.269 = 1.699 k for the cell, against ln 90 = 4.500 k for a random arrangement.

For F1 against temperature: the mean energy and the free energy of the arrangements (meV/atom above the lowest state, without vibrations), their entropy and heat capacity (k per atom), the lowest ordering's share, and the Warren–Cowley parameters of nearest shared sites (K-Rb, K-Ag, Rb-Ag), which are negative where unlike neighbours are commoner than by chance. Where the atoms' sizes differ much, that shell can miss the longer bonds, and since the parameters are normalised by the overall composition they can then pass their usual bounds. An ordering's symmetry copies count as arrangements here. A random arrangement's entropy is 0.150 k per atom.
100 K: E +0.1, F -0.2, S 0.037, C 0.013, lowest 51%, α 1.00 1.00 1.00
200 K: E +0.2, F -0.5, S 0.044, C 0.009, lowest 39%, α 1.00 1.00 1.00
300 K: E +0.3, F -0.9, S 0.048, C 0.010, lowest 34%, α 1.00 1.00 1.00
450 K: E +0.4, F -1.6, S 0.052, C 0.009, lowest 29%, α 1.00 1.00 1.00
600 K: E +0.5, F -2.3, S 0.054, C 0.008, lowest 27%, α 1.00 1.00 1.00
750 K: E +0.6, F -3.0, S 0.056, C 0.006, lowest 25%, α 1.00 1.00 1.00
900 K: E +0.7, F -3.7, S 0.057, C 0.005, lowest 24%, α 1.00 1.00 1.00
1050 K: E +0.8, F -4.4, S 0.057, C 0.004, lowest 23%, α 1.00 1.00 1.00
1200 K: E +0.8, F -5.2, S 0.058, C 0.003, lowest 22%, α 1.00 1.00 1.00
1500 K: E +0.9, F -6.7, S 0.059, C 0.003, lowest 21%, α 1.00 1.00 1.00
1800 K: E +1.0, F -8.2, S 0.059, C 0.004, lowest 20%, α 1.00 1.00 1.00

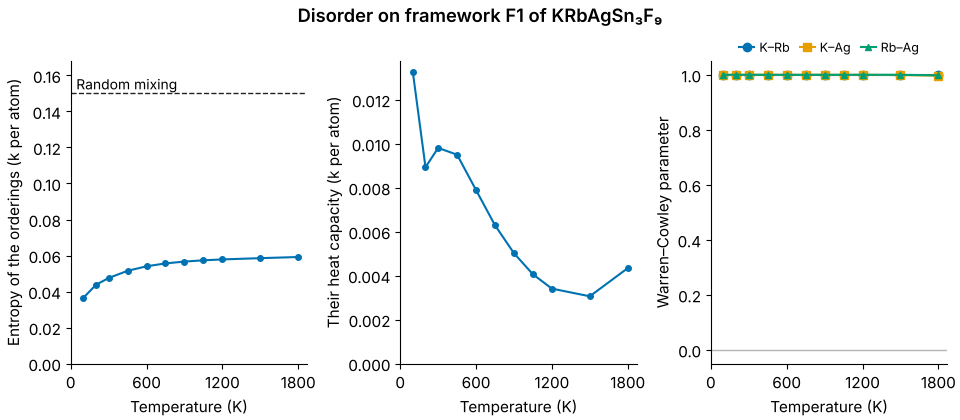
The orderings of framework F1 in equilibrium, without vibrations. Their entropy is 0.048 k per atom at 300 K and 0.057 at 900 K, against 0.150 for random mixing. A negative Warren–Cowley parameter means that unlike neighbours are commoner than by chance.

The lowest ordering of F1:
P1; a 7.440, b 7.441, c 11.209, α 71.8, β 84.0, γ 68.4
K 0.650 0.054 0.214
K 0.155 0.958 0.402
Rb 0.147 0.558 0.196
Rb 0.658 0.459 0.408
Ag 0.179 0.236 0.805
Ag 0.539 0.874 0.804
Sn 0.215 0.779 0.799
Sn 0.657 0.620 0.042
Sn 0.158 0.393 0.560
Sn 0.636 0.195 0.810
Sn 0.137 0.132 0.050
Sn 0.674 0.870 0.567
F 0.392 0.461 0.825
F 0.893 0.647 0.499
F 0.109 0.756 0.652
F 0.062 0.311 0.434
F 0.259 0.578 0.428
F 0.740 0.710 0.170
F 0.915 0.369 0.110
F 0.076 0.651 0.937
F 0.547 0.440 0.173
F 0.941 0.031 0.784
F 0.430 0.182 0.523
F 0.695 0.402 0.670
F 0.524 0.850 0.437
F 0.787 0.046 0.435
F 0.282 0.160 0.178
F 0.364 0.839 0.086
F 0.733 0.227 0.957
F 0.017 0.967 0.183
K has 7 F at 2.57–2.88 Å; Rb has 9 F at 2.78–3.04 Å; Ag has 0 or 2 F at 2.77–2.79 Å; Sn has 4 F at 1.96–2.31 Å; Ag–Sn contacts of 2.63 Å.
Volume 18.28 Å³/atom. Energy 0.0 meV/atom.

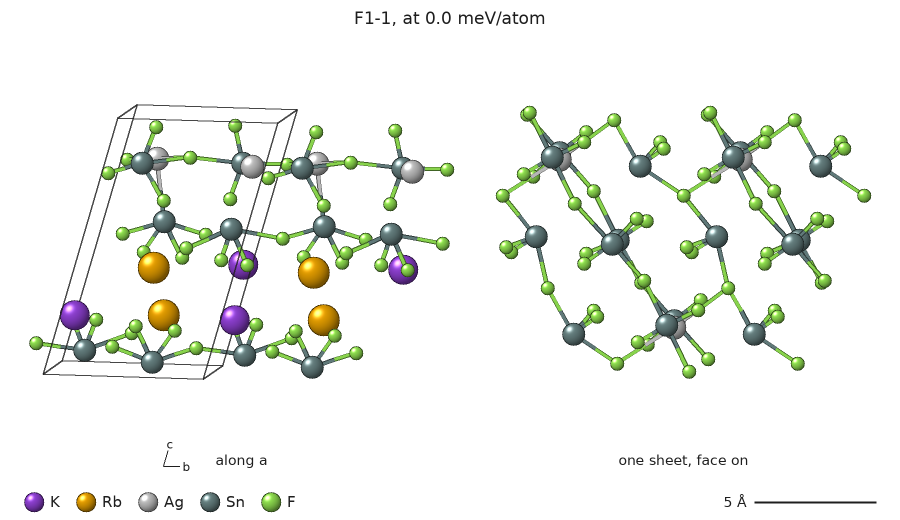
F1-1, at 0.0 meV/atom, seen along a (left) and as one sheet, face on (right), with its conventional cell outlined. The bonds of K and Rb are left out.

The special quasirandom structure of F1, relaxed:
P1; a 7.324, b 7.333, c 11.361, α 85.5, β 72.4, γ 71.9
K 0.229 0.948 0.189
K 0.344 0.170 0.589
Rb 0.854 0.675 0.598
Rb 0.255 0.685 0.792
Ag 0.752 0.179 0.783
Ag 0.646 0.549 0.191
Sn 0.615 0.187 0.193
Sn 0.662 0.688 0.956
Sn 0.904 0.177 0.450
Sn 0.015 0.562 0.198
Sn 0.168 0.204 0.937
Sn 0.424 0.679 0.430
F 0.236 0.322 0.216
F 0.156 0.905 0.481
F 0.478 0.058 0.337
F 0.723 0.070 0.588
F 0.976 0.279 0.583
F 0.820 0.832 0.833
F 0.419 0.888 0.916
F 0.561 0.048 0.071
F 0.644 0.532 0.825
F 0.867 0.963 0.178
F 0.665 0.443 0.487
F 0.070 0.682 0.329
F 0.264 0.540 0.556
F 0.478 0.801 0.561
F 0.389 0.270 0.804
F 0.985 0.472 0.892
F 0.220 0.643 0.068
F 0.096 0.091 0.807
K has 7 F at 2.58–3.13 Å (uncounted ones from 3.20); Rb has 9 F at 2.75–3.11 Å; Ag has 0 or 6 F at 2.47–2.58 Å; Sn has 3 or 4 F at 1.97–2.35 Å (uncounted ones from 2.45).
Volume 18.43 Å³/atom. Energy +41.1 meV/atom.

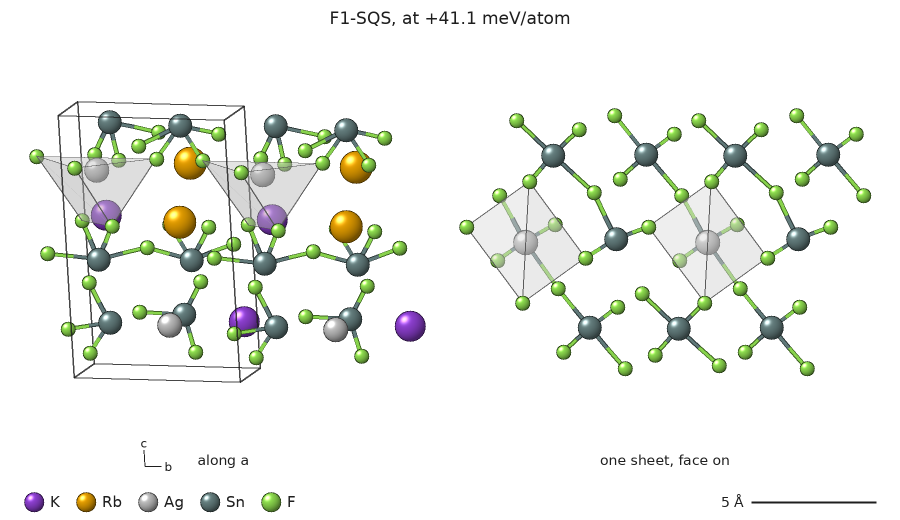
F1-SQS, at +41.1 meV/atom, seen along a (left) and as one sheet, face on (right), with its conventional cell outlined. Polyhedra are drawn round Ag where four to nine neighbours enclose it, and the bonds of K and Rb are left out.

## Framework F2

Framework F2 was taken from state S69. In its cell of 60 atoms, K, Rb and Ag share sites, which gives 34650 arrangements. With the shared sites taken as alike it has space group P1, and 1 symmetry operations map the cell on itself. 593 distinct ones were relaxed. A lattice cluster expansion proposed most of them, by importance sampling, but every energy is the potential's own. In 47 the atoms left the framework as they relaxed.

At 300 K, kT = 0.02585 eV. For F2, the 10 largest terms g exp(−ΔE/kT), with ΔE in eV for the cell of 60 atoms above its lowest ordering, and g the number of arrangements that an ordering stands for:
1 × exp(−0.0000/0.02585) = 1
1 × exp(−0.0015/0.02585) = 0.9436
1 × exp(−0.0292/0.02585) = 0.3229
1 × exp(−0.0293/0.02585) = 0.3222
1 × exp(−0.0428/0.02585) = 0.1911
1 × exp(−0.0433/0.02585) = 0.1876
1 × exp(−0.0443/0.02585) = 0.1804
1 × exp(−0.0458/0.02585) = 0.1698
1 × exp(−0.0485/0.02585) = 0.1533
1 × exp(−0.0491/0.02585) = 0.1494
The other 583 orderings add 3.943.
Z = 7.563, so F = −kT ln Z = -0.0523 eV for the cell, or -0.87 meV/atom. The mean ΔE is 0.0438 eV, so S = ln Z + ⟨ΔE⟩/kT = 2.023 + 1.695 = 3.719 k for the cell, against ln 34650 = 10.453 k for a random arrangement.

At 900 K, kT = 0.07756 eV. For F2, the 10 largest terms g exp(−ΔE/kT), with ΔE in eV for the cell of 60 atoms above its lowest ordering, and g the number of arrangements that an ordering stands for:
1 × exp(−0.0000/0.07756) = 1
1 × exp(−0.0015/0.07756) = 0.9808
1 × exp(−0.0292/0.07756) = 0.6861
1 × exp(−0.0293/0.07756) = 0.6856
1 × exp(−0.0428/0.07756) = 0.576
1 × exp(−0.0433/0.07756) = 0.5725
1 × exp(−0.0443/0.07756) = 0.565
1 × exp(−0.0458/0.07756) = 0.5537
1 × exp(−0.0485/0.07756) = 0.5352
1 × exp(−0.0491/0.07756) = 0.5307
The other 583 orderings add 23.52.
Z = 30.21, so F = −kT ln Z = -0.2643 eV for the cell, or -4.41 meV/atom. The mean ΔE is 0.0621 eV, so S = ln Z + ⟨ΔE⟩/kT = 3.408 + 0.800 = 4.209 k for the cell, against ln 34650 = 10.453 k for a random arrangement.

For F2 against temperature: the mean energy and the free energy of the arrangements (meV/atom above the lowest state, without vibrations), their entropy and heat capacity (k per atom), the lowest ordering's share, and the Warren–Cowley parameters of nearest shared sites (K-Rb, K-Ag, Rb-Ag), which are negative where unlike neighbours are commoner than by chance. Where the atoms' sizes differ much, that shell can miss the longer bonds, and since the parameters are normalised by the overall composition they can then pass their usual bounds. An ordering's symmetry copies count as arrangements here. A random arrangement's entropy is 0.174 k per atom.
100 K: E +2.3, F +2.1, S 0.018, C 0.024, lowest 51%, α -0.31 1.00 1.00
200 K: E +2.7, F +1.8, S 0.048, C 0.046, lowest 26%, α -0.61 1.00 1.00
300 K: E +3.0, F +1.4, S 0.062, C 0.022, lowest 13%, α -0.85 1.00 1.00
450 K: E +3.1, F +0.5, S 0.068, C 0.008, lowest 7.0%, α -1.00 1.00 1.00
600 K: E +3.2, F -0.4, S 0.069, C 0.004, lowest 4.9%, α -1.06 1.00 1.00
750 K: E +3.2, F -1.3, S 0.070, C 0.002, lowest 3.9%, α -1.09 1.00 1.00
900 K: E +3.3, F -2.2, S 0.070, C 0.001, lowest 3.3%, α -1.12 1.00 1.00
1050 K: E +3.3, F -3.1, S 0.070, C 0.001, lowest 2.9%, α -1.13 1.00 1.00
1200 K: E +3.3, F -4.0, S 0.070, C 0.001, lowest 2.7%, α -1.14 1.00 1.00
1500 K: E +3.3, F -5.8, S 0.071, C 0.001, lowest 2.4%, α -1.16 1.00 1.00
1800 K: E +3.3, F -7.6, S 0.071, C 0.001, lowest 2.2%, α -1.16 1.00 1.00

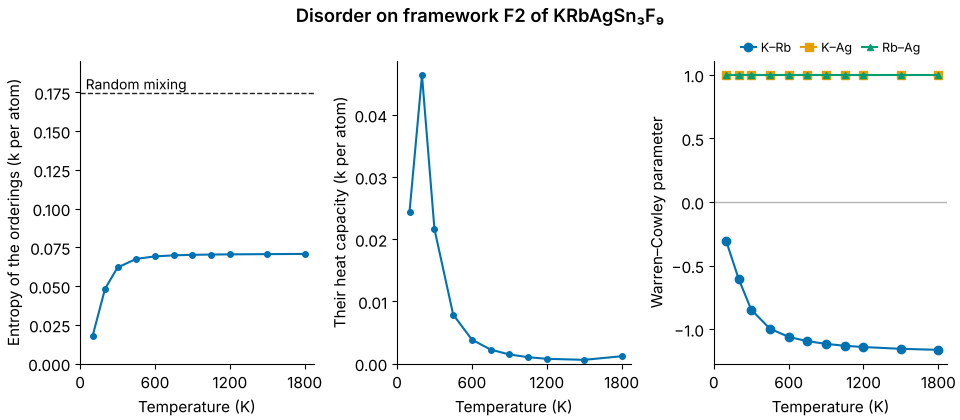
The orderings of framework F2 in equilibrium, without vibrations. Their entropy is 0.062 k per atom at 300 K and 0.070 at 900 K, against 0.174 for random mixing. A negative Warren–Cowley parameter means that unlike neighbours are commoner than by chance.

The lowest ordering of F2:
P1; a 8.367, b 11.218, c 12.541, α 106.3, β 90.0, γ 101.0
K 0.302 0.086 0.710
K 0.801 0.085 0.694
K 0.598 0.285 0.992
K 0.099 0.285 0.008
Rb 0.601 0.294 0.494
Rb 0.799 0.077 0.189
Rb 0.299 0.076 0.207
Rb 0.100 0.294 0.514
Ag 0.002 0.683 0.812
Ag 0.506 0.688 0.889
Ag 0.503 0.684 0.389
Ag 0.006 0.688 0.312
Sn 0.505 0.928 0.902
Sn 0.176 0.689 0.631
Sn 0.383 0.444 0.281
Sn 0.000 0.927 0.902
Sn 0.676 0.690 0.574
Sn 0.879 0.445 0.282
Sn 0.003 0.927 0.420
Sn 0.676 0.682 0.071
Sn 0.883 0.444 0.800
Sn 0.499 0.927 0.421
Sn 0.176 0.682 0.128
Sn 0.378 0.444 0.800
F 0.256 0.837 0.574
F 0.776 0.981 0.947
F 0.026 0.064 0.828
F 0.332 0.315 0.364
F 0.932 0.705 0.561
F 0.177 0.534 0.998
F 0.063 0.056 0.566
F 0.129 0.400 0.238
F 0.374 0.312 0.138
F 0.172 0.558 0.487
F 0.273 0.969 0.879
F 0.563 0.060 0.824
F 0.880 0.317 0.364
F 0.737 0.837 0.708
F 0.426 0.680 0.645
F 0.527 0.064 0.563
F 0.627 0.391 0.299
F 0.836 0.311 0.137
F 0.754 0.814 0.212
F 0.277 0.983 0.403
F 0.567 0.051 0.335
F 0.874 0.312 0.877
F 0.430 0.689 0.147
F 0.689 0.558 0.648
F 0.520 0.061 0.047
F 0.630 0.402 0.822
F 0.831 0.311 0.654
F 0.663 0.534 0.130
F 0.774 0.970 0.465
F 0.019 0.060 0.343
F 0.336 0.308 0.875
F 0.241 0.814 0.051
F 0.925 0.670 0.051
F 0.067 0.055 0.049
F 0.127 0.390 0.756
F 0.380 0.317 0.655
K has 8 F at 2.60–2.87 Å; Rb has 8 F at 2.71–3.02 Å; Ag has 8 F at 3.11–3.68 Å; Sn has 4 F at 1.98–2.29 Å; Ag–Sn contacts of 2.64–2.65 Å.
Volume 18.45 Å³/atom. Energy +2.2 meV/atom.

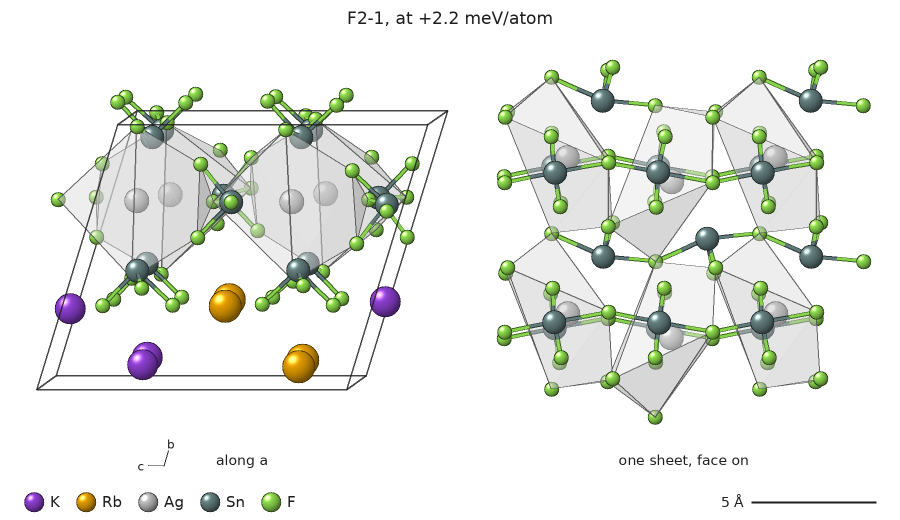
F2-1, at +2.2 meV/atom, seen along a (left) and as one sheet, face on (right), with its conventional cell outlined. Polyhedra are drawn round Ag, and the bonds of K and Rb are left out.

The special quasirandom structure of F2, relaxed:
P1; a 8.450, b 11.345, c 12.431, α 105.0, β 90.1, γ 100.7
K 0.281 0.083 0.708
K 0.150 0.700 0.901
K 0.584 0.282 0.490
K 0.085 0.270 0.504
Rb 0.659 0.676 0.802
Rb 0.586 0.300 0.998
Rb 0.790 0.098 0.200
Rb 0.086 0.301 0.016
Ag 0.778 0.074 0.690
Ag 0.505 0.683 0.358
Ag 0.285 0.082 0.215
Ag 0.023 0.690 0.351
Sn 0.491 0.945 0.920
Sn 0.206 0.675 0.620
Sn 0.361 0.439 0.304
Sn 0.975 0.948 0.915
Sn 0.703 0.687 0.533
Sn 0.871 0.451 0.307
Sn 0.986 0.930 0.408
Sn 0.702 0.697 0.091
Sn 0.868 0.419 0.770
Sn 0.494 0.930 0.408
Sn 0.198 0.696 0.166
Sn 0.347 0.426 0.776
F 0.252 0.772 0.506
F 0.758 0.019 0.967
F 0.003 0.074 0.827
F 0.323 0.294 0.368
F 0.951 0.687 0.560
F 0.202 0.562 0.024
F 0.055 0.051 0.556
F 0.114 0.393 0.259
F 0.366 0.323 0.155
F 0.180 0.513 0.503
F 0.241 0.950 0.877
F 0.539 0.066 0.827
F 0.863 0.315 0.382
F 0.754 0.832 0.672
F 0.465 0.679 0.621
F 0.504 0.047 0.559
F 0.622 0.405 0.327
F 0.823 0.332 0.158
F 0.771 0.846 0.220
F 0.264 0.967 0.382
F 0.543 0.067 0.333
F 0.843 0.302 0.866
F 0.453 0.702 0.161
F 0.689 0.539 0.596
F 0.476 0.076 0.060
F 0.611 0.421 0.805
F 0.795 0.273 0.639
F 0.699 0.577 0.183
F 0.770 0.991 0.453
F 0.028 0.065 0.331
F 0.323 0.299 0.863
F 0.259 0.837 0.096
F 0.965 0.692 0.076
F 0.067 0.070 0.059
F 0.095 0.348 0.732
F 0.363 0.296 0.636
K has 4 to 8 F at 2.54–2.97 Å; Rb has 4 to 8 F at 2.66–3.11 Å; Ag has 2 to 8 F at 2.48–2.98 Å; Sn has 4 F at 1.98–2.34 Å; Ag–Sn contacts of 2.69 Å.
Volume 18.83 Å³/atom. Energy +70.5 meV/atom.

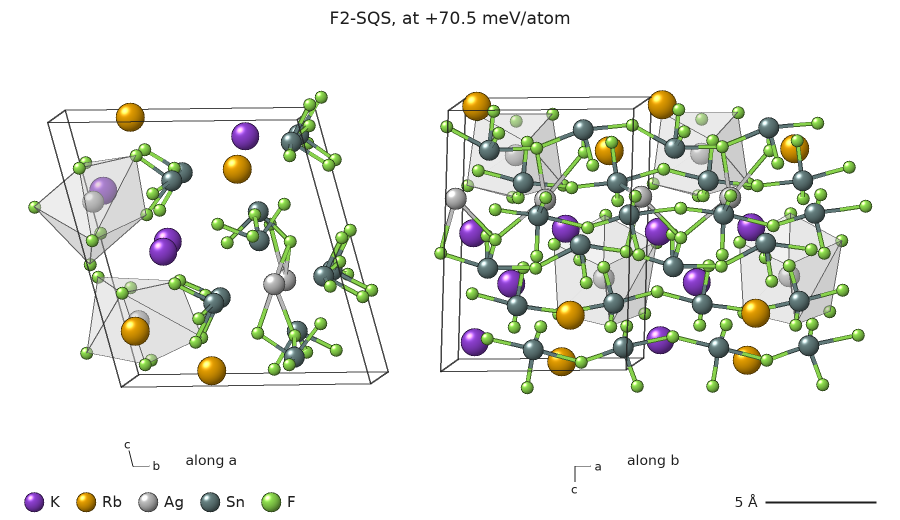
F2-SQS, at +70.5 meV/atom, seen along a (left) and along b (right), with its conventional cell outlined. Polyhedra are drawn round Ag where four to nine neighbours enclose it, and the bonds of K and Rb are left out.

## Framework F3

Framework F3 was taken from state S357. In its cell of 30 atoms, K, Rb and Ag share sites, which gives 90 arrangements. With the shared sites taken as alike it has space group P-1, and 2 symmetry operations map the cell on itself. Symmetry leaves 48 distinct ones, and all were relaxed. In 32 the atoms left the framework as they relaxed.

At 300 K, kT = 0.02585 eV. For F3, the 10 largest terms g exp(−ΔE/kT), with ΔE in eV for the cell of 30 atoms above its lowest ordering, and g the number of arrangements that an ordering stands for:
1 × exp(−0.0000/0.02585) = 1
2 × exp(−0.0762/0.02585) = 0.1051
2 × exp(−0.0943/0.02585) = 0.05212
1 × exp(−0.1235/0.02585) = 0.008416
2 × exp(−0.9837/0.02585) = 5.958e-17
2 × exp(−0.9842/0.02585) = 5.842e-17
2 × exp(−1.0299/0.02585) = 9.988e-18
2 × exp(−1.1713/0.02585) = 4.2e-20
2 × exp(−1.2587/0.02585) = 1.434e-21
2 × exp(−1.2754/0.02585) = 7.515e-22
The other 38 orderings add 0.
Z = 1.166, so F = −kT ln Z = -0.0040 eV for the cell, or -0.13 meV/atom. The mean ΔE is 0.0120 eV, so S = ln Z + ⟨ΔE⟩/kT = 0.153 + 0.463 = 0.616 k for the cell, against ln 90 = 4.500 k for a random arrangement.

At 900 K, kT = 0.07756 eV. For F3, the 10 largest terms g exp(−ΔE/kT), with ΔE in eV for the cell of 30 atoms above its lowest ordering, and g the number of arrangements that an ordering stands for:
1 × exp(−0.0000/0.07756) = 1
2 × exp(−0.0762/0.07756) = 0.749
2 × exp(−0.0943/0.07756) = 0.593
1 × exp(−0.1235/0.07756) = 0.2034
2 × exp(−0.9837/0.07756) = 6.2e-06
2 × exp(−0.9842/0.07756) = 6.159e-06
2 × exp(−1.0299/0.07756) = 3.419e-06
2 × exp(−1.1713/0.07756) = 5.518e-07
2 × exp(−1.2587/0.07756) = 1.79e-07
2 × exp(−1.2754/0.07756) = 1.443e-07
The other 38 orderings add 5.391e-07.
Z = 2.545, so F = −kT ln Z = -0.0725 eV for the cell, or -2.42 meV/atom. The mean ΔE is 0.0543 eV, so S = ln Z + ⟨ΔE⟩/kT = 0.934 + 0.700 = 1.634 k for the cell, against ln 90 = 4.500 k for a random arrangement.

For F3 against temperature: the mean energy and the free energy of the arrangements (meV/atom above the lowest state, without vibrations), their entropy and heat capacity (k per atom), the lowest ordering's share, and the Warren–Cowley parameters of nearest shared sites (K-Rb, K-Ag, Rb-Ag), which are negative where unlike neighbours are commoner than by chance. Where the atoms' sizes differ much, that shell can miss the longer bonds, and since the parameters are normalised by the overall composition they can then pass their usual bounds. An ordering's symmetry copies count as arrangements here. A random arrangement's entropy is 0.150 k per atom.
100 K: E +10.8, F +10.8, S 0.000, C 0.001, lowest 100%, α 1.00 -1.25 -0.50
200 K: E +10.9, F +10.8, S 0.006, C 0.024, lowest 97%, α 0.98 -1.25 -0.50
300 K: E +11.2, F +10.7, S 0.021, C 0.044, lowest 86%, α 0.90 -1.25 -0.51
450 K: E +11.8, F +10.3, S 0.038, C 0.038, lowest 67%, α 0.77 -1.23 -0.52
600 K: E +12.2, F +9.8, S 0.047, C 0.025, lowest 53%, α 0.69 -1.21 -0.54
750 K: E +12.5, F +9.1, S 0.052, C 0.017, lowest 45%, α 0.64 -1.20 -0.55
900 K: E +12.6, F +8.4, S 0.054, C 0.011, lowest 39%, α 0.60 -1.19 -0.56
1050 K: E +12.8, F +7.7, S 0.056, C 0.008, lowest 35%, α 0.58 -1.18 -0.57
1200 K: E +12.9, F +7.0, S 0.057, C 0.007, lowest 33%, α 0.57 -1.18 -0.57
1500 K: E +13.0, F +5.5, S 0.058, C 0.006, lowest 29%, α 0.55 -1.17 -0.58
1800 K: E +13.2, F +4.0, S 0.060, C 0.009, lowest 26%, α 0.53 -1.16 -0.58

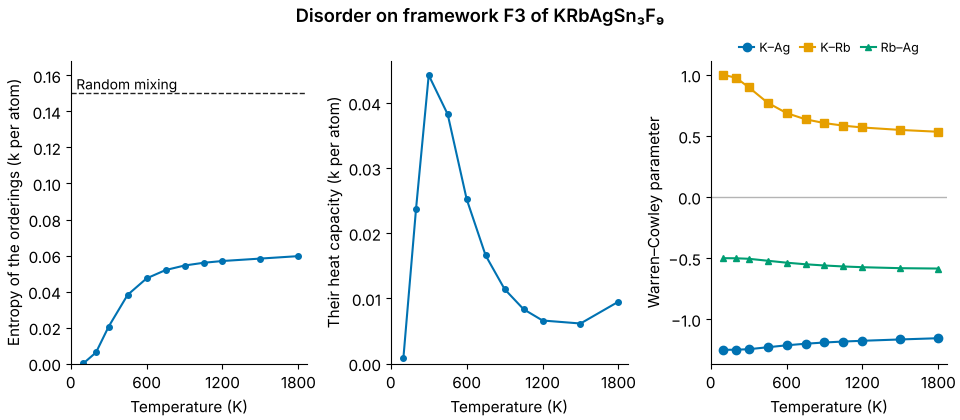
The orderings of framework F3 in equilibrium, without vibrations. Their entropy is 0.021 k per atom at 300 K and 0.054 at 900 K, against 0.150 for random mixing. A negative Warren–Cowley parameter means that unlike neighbours are commoner than by chance.

The lowest ordering of F3:
P-1; a 7.440, b 7.657, c 10.315, α 75.9, β 78.0, γ 74.4
K 2i 0.332 0.461 0.886
Rb 2i 0.289 0.314 0.498
Ag 2i 0.923 0.947 0.785
Sn 2i 0.556 0.944 0.815
Sn 2i 0.922 0.274 0.839
Sn 2i 0.823 0.213 0.400
F 2i 0.657 0.072 0.541
F 2i 0.694 0.479 0.861
F 2i 0.382 0.564 0.614
F 2i 0.047 0.475 0.730
F 2i 0.991 0.301 0.010
F 2i 0.899 0.296 0.547
F 2i 0.581 0.186 0.264
F 2i 0.574 0.155 0.001
F 2i 0.343 0.163 0.790
K has 9 F at 2.68–3.02 Å; Rb has 9 F at 2.78–3.06 Å; Ag has 1 F at 2.54 Å; Sn has 3 F at 1.96–2.01 Å; Ag–Sn contacts of 2.66–2.68 Å.
Volume 18.09 Å³/atom. Energy +10.8 meV/atom.

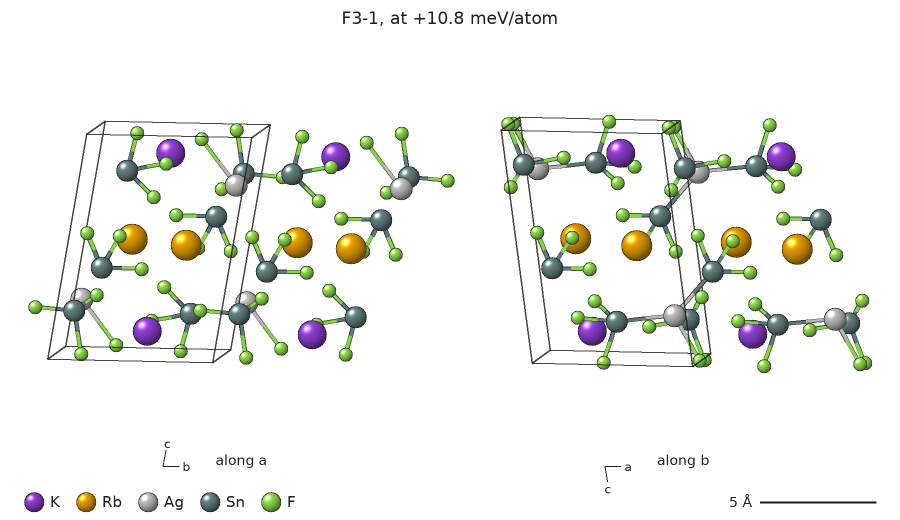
F3-1, at +10.8 meV/atom, seen along a (left) and along b (right), with its conventional cell outlined. The bonds of K and Rb are left out.

The special quasirandom structure of F3, relaxed:
P1; a 7.642, b 7.764, c 10.334, α 82.4, β 69.2, γ 77.9
K 0.571 0.625 0.115
K 0.469 0.272 0.896
Rb 0.666 0.728 0.511
Rb 0.868 0.852 0.789
Ag 0.075 0.100 0.191
Ag 0.258 0.450 0.497
Sn 0.074 0.448 0.195
Sn 0.731 0.090 0.177
Sn 0.718 0.222 0.515
Sn 0.200 0.922 0.396
Sn 0.323 0.835 0.853
Sn 0.053 0.340 0.741
F 0.897 0.406 0.445
F 0.563 0.285 0.112
F 0.393 0.709 0.406
F 0.514 0.011 0.333
F 0.690 0.941 0.053
F 0.009 0.773 0.519
F 0.570 0.664 0.839
F 0.597 0.336 0.368
F 0.518 0.999 0.740
F 0.835 0.221 0.774
F 0.185 0.010 0.571
F 0.530 0.405 0.638
F 0.216 0.555 0.283
F 0.912 0.497 0.895
F 0.866 0.653 0.220
F 0.236 0.561 0.017
F 0.142 0.177 0.878
F 0.331 0.920 0.027
K has 7 or 8 F at 2.59–3.11 Å; Rb has 7 or 8 F at 2.69–3.19 Å; Ag has 1 or 4 F at 2.36–2.79 Å (uncounted ones from 2.88); Sn has 3 F at 1.97–2.09 Å; Ag–Sn contacts of 2.59 Å.
Volume 18.64 Å³/atom. Energy +46.6 meV/atom.

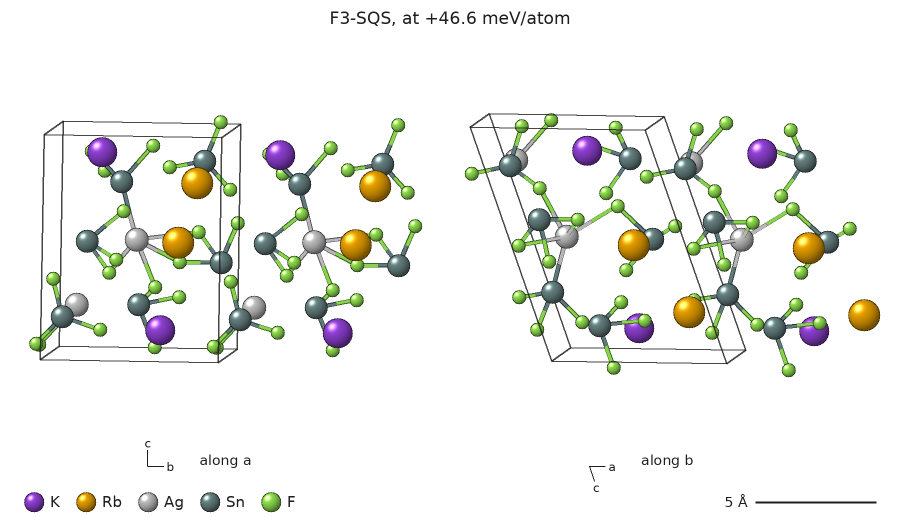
F3-SQS, at +46.6 meV/atom, seen along a (left) and along b (right), with its conventional cell outlined. The bonds of K and Rb are left out.

## Framework F4

Framework F4 was taken from state S1879. In its cell of 60 atoms, K, Rb and Ag share sites, which gives 34650 arrangements. With the shared sites taken as alike it has space group P1, and 2 symmetry operations map the cell on itself. 689 distinct ones were relaxed. A lattice cluster expansion proposed most of them, by importance sampling, but every energy is the potential's own. In 316 the atoms left the framework as they relaxed.

At 300 K, kT = 0.02585 eV. For F4, the 10 largest terms g exp(−ΔE/kT), with ΔE in eV for the cell of 60 atoms above its lowest ordering, and g the number of arrangements that an ordering stands for:
1 × exp(−0.0000/0.02585) = 1
2 × exp(−0.0588/0.02585) = 0.2057
2 × exp(−0.0617/0.02585) = 0.1836
2 × exp(−0.0727/0.02585) = 0.1203
2 × exp(−0.0733/0.02585) = 0.1173
2 × exp(−0.0791/0.02585) = 0.09366
2 × exp(−0.0812/0.02585) = 0.08655
2 × exp(−0.0884/0.02585) = 0.06551
2 × exp(−0.0922/0.02585) = 0.05647
2 × exp(−0.1187/0.02585) = 0.02029
The other 679 orderings add 0.2329.
Z = 2.182, so F = −kT ln Z = -0.0202 eV for the cell, or -0.34 meV/atom. The mean ΔE is 0.0456 eV, so S = ln Z + ⟨ΔE⟩/kT = 0.780 + 1.765 = 2.545 k for the cell, against ln 34650 = 10.453 k for a random arrangement.

At 900 K, kT = 0.07756 eV. For F4, the 10 largest terms g exp(−ΔE/kT), with ΔE in eV for the cell of 60 atoms above its lowest ordering, and g the number of arrangements that an ordering stands for:
1 × exp(−0.0000/0.07756) = 1
2 × exp(−0.0588/0.07756) = 0.9371
2 × exp(−0.0617/0.07756) = 0.9022
2 × exp(−0.0727/0.07756) = 0.7837
2 × exp(−0.0733/0.07756) = 0.7771
2 × exp(−0.0791/0.07756) = 0.7209
2 × exp(−0.0812/0.07756) = 0.7022
2 × exp(−0.0884/0.07756) = 0.6399
2 × exp(−0.0922/0.07756) = 0.609
2 × exp(−0.1187/0.07756) = 0.433
The other 679 orderings add 7.948.
Z = 15.45, so F = −kT ln Z = -0.2123 eV for the cell, or -3.54 meV/atom. The mean ΔE is 0.1062 eV, so S = ln Z + ⟨ΔE⟩/kT = 2.738 + 1.370 = 4.108 k for the cell, against ln 34650 = 10.453 k for a random arrangement.

For F4 against temperature: the mean energy and the free energy of the arrangements (meV/atom above the lowest state, without vibrations), their entropy and heat capacity (k per atom), the lowest ordering's share, and the Warren–Cowley parameters of nearest shared sites (K-Rb, K-Ag, Rb-Ag), which are negative where unlike neighbours are commoner than by chance. Where the atoms' sizes differ much, that shell can miss the longer bonds, and since the parameters are normalised by the overall composition they can then pass their usual bounds. An ordering's symmetry copies count as arrangements here. A random arrangement's entropy is 0.174 k per atom.
100 K: E +45.7, F +45.7, S 0.001, C 0.005, lowest 99%, α -0.93 -0.28 -0.29
200 K: E +45.9, F +45.6, S 0.019, C 0.054, lowest 79%, α -0.77 -0.23 -0.34
300 K: E +46.4, F +45.3, S 0.042, C 0.054, lowest 46%, α -0.52 -0.20 -0.38
450 K: E +46.9, F +44.6, S 0.059, C 0.027, lowest 21%, α -0.31 -0.20 -0.37
600 K: E +47.2, F +43.8, S 0.064, C 0.014, lowest 12%, α -0.23 -0.22 -0.35
750 K: E +47.3, F +43.0, S 0.067, C 0.009, lowest 8.4%, α -0.20 -0.23 -0.34
900 K: E +47.4, F +42.1, S 0.068, C 0.007, lowest 6.5%, α -0.18 -0.24 -0.33
1050 K: E +47.5, F +41.2, S 0.070, C 0.008, lowest 5.3%, α -0.18 -0.25 -0.32
1200 K: E +47.6, F +40.3, S 0.071, C 0.011, lowest 4.5%, α -0.17 -0.25 -0.32
1500 K: E +48.1, F +38.4, S 0.075, C 0.024, lowest 3.5%, α -0.17 -0.25 -0.31; 3.2% rests on samples worth 22 independent ones
1800 K: E +48.9, F +36.4, S 0.081, C 0.042, lowest 2.8%, α -0.17 -0.24 -0.30; 7.9% rests on samples worth 29 independent ones

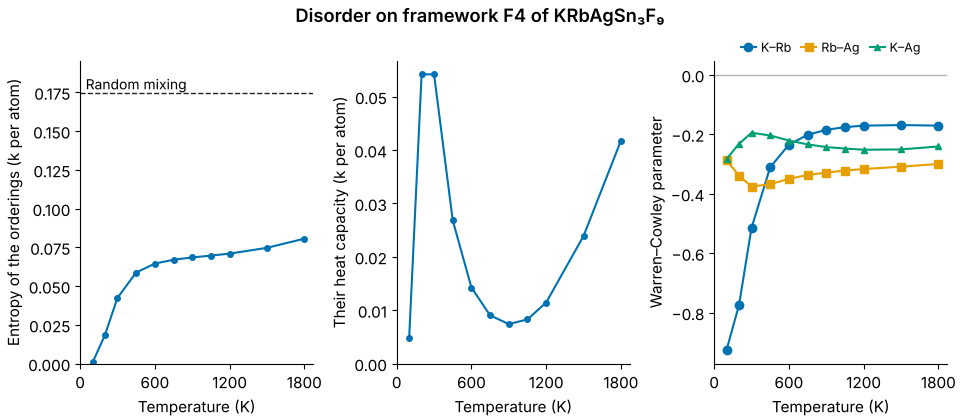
The orderings of framework F4 in equilibrium, without vibrations. Their entropy is 0.042 k per atom at 300 K and 0.068 at 900 K, against 0.174 for random mixing. A negative Warren–Cowley parameter means that unlike neighbours are commoner than by chance.

The lowest ordering of F4:
P1; a 10.050, b 10.084, c 12.474, α 75.9, β 87.1, γ 63.6
K 0.487 0.437 0.645
K 0.017 0.146 0.704
K 0.488 0.937 0.644
K 0.017 0.646 0.703
Rb 0.472 0.576 0.318
Rb 0.986 0.305 0.325
Rb 0.473 0.075 0.317
Rb 0.985 0.807 0.325
Ag 0.098 0.935 0.995
Ag 0.592 0.360 0.945
Ag 0.098 0.435 0.995
Ag 0.592 0.859 0.946
Sn 0.782 0.475 0.855
Sn 0.742 0.614 0.526
Sn 0.278 0.766 0.861
Sn 0.225 0.989 0.147
Sn 0.728 0.744 0.152
Sn 0.214 0.864 0.521
Sn 0.783 0.974 0.855
Sn 0.742 0.114 0.526
Sn 0.278 0.266 0.862
Sn 0.225 0.489 0.148
Sn 0.727 0.245 0.152
Sn 0.214 0.364 0.521
F 0.248 0.900 0.680
F 0.726 0.424 0.195
F 0.652 0.342 0.479
F 0.710 0.657 0.313
F 0.943 0.627 0.515
F 0.958 0.388 0.765
F 0.438 0.721 0.538
F 0.298 0.618 0.774
F 0.215 0.672 0.186
F 0.926 0.340 0.993
F 0.860 0.117 0.881
F 0.947 0.618 0.202
F 0.729 0.660 0.687
F 0.378 0.566 0.986
F 0.445 0.875 0.194
F 0.484 0.757 0.845
F 0.217 0.895 0.311
F 0.266 0.539 0.472
F 0.248 0.399 0.681
F 0.727 0.922 0.195
F 0.653 0.841 0.479
F 0.710 0.157 0.312
F 0.942 0.127 0.516
F 0.957 0.889 0.764
F 0.438 0.221 0.538
F 0.298 0.117 0.775
F 0.215 0.171 0.186
F 0.928 0.837 0.992
F 0.860 0.619 0.881
F 0.946 0.119 0.201
F 0.728 0.161 0.687
F 0.378 0.066 0.987
F 0.444 0.376 0.194
F 0.484 0.256 0.845
F 0.217 0.395 0.312
F 0.266 0.040 0.471
K has 7 or 8 F at 2.54–3.03 Å; Rb has 7 or 8 F at 2.67–3.16 Å; Ag has 2 F at 2.33–2.51 Å; Sn has 3 or 4 F at 1.98–2.35 Å; Ag–Sn contacts of 2.62 Å.
Volume 18.26 Å³/atom. Energy +45.7 meV/atom.

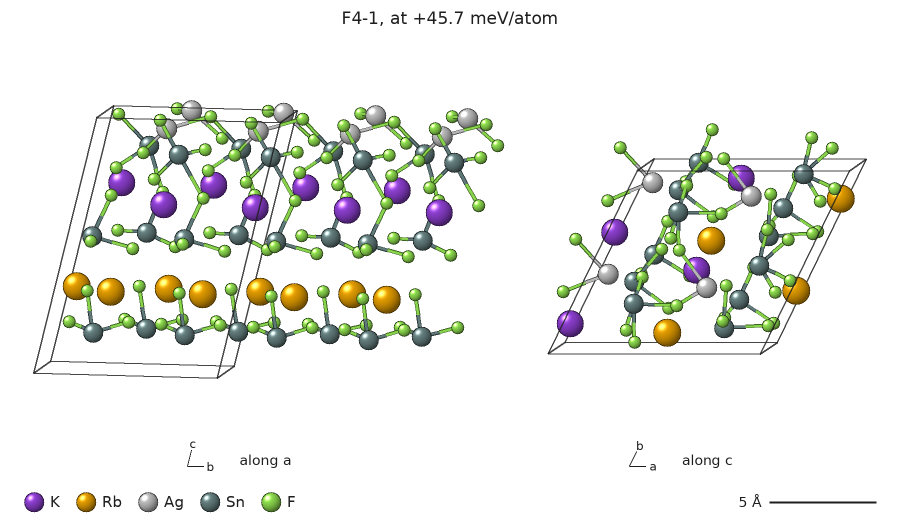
F4-1, at +45.7 meV/atom, seen along a (left) and along c (right), with its conventional cell outlined. The bonds of K and Rb are left out.

The special quasirandom structure of F4, relaxed:
P1; a 9.480, b 10.470, c 13.003, α 85.3, β 76.5, γ 63.1
K 0.919 0.951 0.298
K 0.750 0.974 0.654
K 0.042 0.017 0.953
K 0.750 0.488 0.988
Rb 0.437 0.539 0.681
Rb 0.526 0.502 0.316
Rb 0.920 0.522 0.660
Rb 0.215 0.996 0.663
Ag 0.075 0.528 0.356
Ag 0.396 0.021 0.297
Ag 0.504 0.905 0.046
Ag 0.168 0.381 0.052
Sn 0.593 0.200 0.136
Sn 0.386 0.258 0.495
Sn 0.234 0.667 0.094
Sn 0.012 0.743 0.849
Sn 0.221 0.276 0.854
Sn 0.156 0.773 0.489
Sn 0.060 0.208 0.173
Sn 0.873 0.265 0.475
Sn 0.728 0.740 0.154
Sn 0.507 0.817 0.855
Sn 0.700 0.253 0.835
Sn 0.646 0.786 0.463
F 0.175 0.711 0.334
F 0.549 0.205 0.775
F 0.633 0.382 0.499
F 0.222 0.273 0.701
F 0.361 0.072 0.474
F 0.662 0.024 0.229
F 0.284 0.561 0.507
F 0.465 0.595 0.107
F 0.313 0.799 0.834
F 0.733 0.055 0.011
F 0.903 0.144 0.141
F 0.300 0.059 0.837
F 0.417 0.280 0.333
F 0.309 0.528 0.971
F 0.097 0.532 0.805
F 0.224 0.497 0.178
F 0.105 0.763 0.688
F 0.463 0.742 0.540
F 0.576 0.759 0.325
F 0.995 0.280 0.878
F 0.147 0.366 0.491
F 0.762 0.324 0.689
F 0.833 0.086 0.479
F 0.134 0.063 0.286
F 0.800 0.573 0.458
F 0.884 0.726 0.239
F 0.808 0.771 0.802
F 0.217 0.026 0.077
F 0.414 0.141 0.127
F 0.887 0.059 0.781
F 0.855 0.284 0.313
F 0.928 0.633 0.030
F 0.630 0.603 0.821
F 0.767 0.538 0.178
F 0.557 0.850 0.701
F 0.950 0.745 0.523
K has 5 to 7 F at 2.55–2.89 Å; Rb has 8 F at 2.70–3.29 Å (uncounted ones from 3.38); Ag has 2 to 5 F at 2.33–2.83 Å (uncounted ones from 2.89); Sn has 3 or 4 F at 1.98–2.31 Å; Ag–Sn contacts of 2.67–2.69 Å.
Volume 18.64 Å³/atom. Energy +71.9 meV/atom.

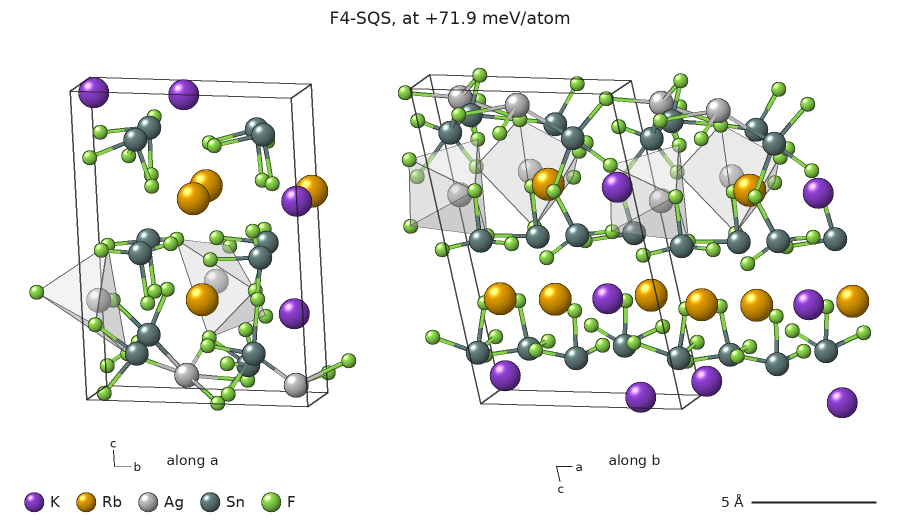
F4-SQS, at +71.9 meV/atom, seen along a (left) and along b (right), with its conventional cell outlined. Polyhedra are drawn round Ag where four to nine neighbours enclose it, and the bonds of K and Rb are left out.

## Competing phases

367 phases of these elements were relaxed in the same potential. They are known or predicted structures, some with an element swapped. The lowest mixture of them with the composition KRbAgSn3F9, by shares of the atoms, with formation energies in eV per atom:
0.1000 of SnF2 (C2/c), -2.3399
0.0667 of Ag (Fm-3m), 0.0000
0.5333 of KSn2F5 (P1), -2.5543
0.3000 of Rb2SnF6 (P-3m1), -2.9596
The mixture's formation energy is -2.4842 and that of the lowest state of KRbAgSn3F9 is -2.4365 eV per atom, so the crystal lies 47.7 meV/atom above the mixture at 0 K, without zero-point energy. At 0 K in this potential, KRbAgSn3F9 is unstable against decomposition into SnF2, Ag, KSn2F5 and Rb2SnF6. A competing phase that the list lacks would raise that height.

Other phases, with the space group that each started in, its formation energy in eV per atom and its height in meV per atom above that mixture's plane, which isn't unique, as the mixture has fewer phases than elements:
Ag3Sn (Pmmn) -0.033, 0
Ag3Sn (Cmcm) -0.032, +1
Ag (P63/mmc) 0.001, +2
SnF2 (P212121) -2.338, +2
SnF2 (P41212) -2.337, +2
Ag5Sn (R32) -0.018, +4
Ag (P63/mmc) 0.004, +4
RbSn2F5 (P1) -2.545, +5
Ag3Sn (P63/mmc) -0.028, +5
Ag7Sn (Fm-3m) -0.011, +6
Ag8Sn (I4/mmm) -0.008, +6
Ag4Sn (I4/m) -0.019, +8
Sn7F16 (C2/c) -2.426, +10
Ag13Sn2 (P-1) -0.006, +11
Rb2SnF6 (P63mc) -2.943, +17
K2SnF6 (P-3m1) -2.945, +22
KSnF3 (P-1) -2.661, +22
RbSnF3 (P21/c) -2.654, +22
Sn5F12 (P21/c) -2.447, +23
RbSnF3 (P21/c) -2.649, +27
Sn3F8 (P21/c) -2.513, +28
Ag6Sn (R-3m) 0.009, +28
Ag8Sn3 (C2/m) -0.004, +32
Ag10Sn3 (P63) 0.002, +33
Ag10Sn3 (P63/m) 0.002, +33
K2SnF6 (P42/mnm) -2.932, +34
KSnF3 (Pnma) -2.648, +35
Rb2SnF6 (Fm-3m) -2.920, +40
Rb2SnF6 (P42/mnm) -2.920, +40
K2SnF6 (P63mc) -2.925, +41
Rb16Sn16F47 (P1) -2.623, +44
RbSnF3 (R-3) -2.632, +45
K2SnF6 (P-31m) -2.920, +46
RbSnF5 (C2/c) -2.829, +67
Rb3SnF7 (P4/mbm) -2.924, +76
SnF3 (C2/c) -2.539, +77
KSnF5 (P-1) -2.822, +78
KSnF5 (C2/c) -2.817, +83
RbSnF5 (C2/c) -2.811, +85
SnF3 (P42/mcm) -2.524, +92
K3SnF7 (P4/mbm) -2.909, +100
SnF3 (Fm-3m) -2.507, +109
SnF3 (P-1) -2.496, +120
Sn (Fd-3m) 0.000, +131
K2SnF4 (Fdd2) -2.669, +161
Sn (I41/amd) 0.037, +168
KAgSnF6 (P-31c) -2.459, +180
Sn (Pm-3n) 0.063, +194
Sn (I4/mmm) 0.085, +217
SnF4 (I4/mmm) -2.552, +230
AgSnF5 (C2/m) -2.199, +280
KF (Fm-3m) -2.916, +281
AgSnF5 (C2/m) -2.194, +285
K5RbF6 (C2/m) -2.903, +292
K4RbF5 (C2/m) -2.901, +294
KAg4Sn6 (Fddd) -0.046, +294
SnF4 (Cc) -2.486, +296
K3RbF4 (Cmmm) -2.896, +298
K2RbF3 (C2/m) -2.892, +301
KAg12 (I4/mmm) 0.076, +303
KRbF2 (R-3m) -2.883, +307
KRb2F3 (Immm) -2.872, +315
KRb3F4 (Cmmm) -2.868, +318
KRb4F5 (Immm) -2.866, +319
KRb5F6 (C2/m) -2.865, +319
Ag2SnF6 (P42/mnm) -1.990, +320
Ag2SnF6 (C2/m) -1.990, +321
RbF (Fm-3m) -2.859, +323
K3Rb2F5 (C2/m) -2.848, +343
KF (Pm-3m) -2.851, +346
K5AgF6 (C2/m) -2.590, +361
K4AgF5 (I4/m) -2.527, +376
RbF (Pm-3m) -2.801, +381
K2Ag17 (R-3m) 0.072, +382
KAg4Sn2 (I4/mcm) -0.072, +387
Rb2Ag17 (R-3m) 0.092, +399
K3AgF4 (I4/mmm) -2.429, +400
KAg3Sn3 (Pmmn) -0.071, +406
Rb5AgF6 (C2/m) -2.531, +408
Rb4Sn23 (Pm-3n) -0.133, +411
Rb4AgF5 (I4) -2.471, +419
Ag3SnF7 (Cm) -1.781, +423
Ag2F (P-3m1) -0.715, +433
K2AgF3 (P-3m1) -2.269, +437
Ag5F2 (C2/m) -0.547, +437
K2AgF3 (C2/c) -2.268, +438
K2AgF3 (C2/m) -2.266, +439
K4Sn23 (Pm-3n) -0.109, +440
Rb3AgF4 (Pmn21) -2.375, +442
K3Sn17 (Fd-3m) -0.104, +450
K2AgF3 (Cmcm) -2.246, +460
Rb2AgF3 (P-3m1) -2.221, +474
Rb2AgF3 (C2) -2.218, +477
Rb2AgF3 (Cmcm) -2.209, +486
Rb2AgF3 (Pnma) -2.200, +496
RbAgSn3 (I4mm) -0.160, +503
KAgF2 (I41/amd) -1.952, +508
KSn5 (P-421m) -0.093, +508
KAgSn3 (I4mm) -0.160, +509
KAgF2 (C2/m) -1.946, +514
RbSn6 (Im-3m) -0.015, +514
K6Sn25 (P4332) -0.152, +525
KAgF2 (P63/mmc) -1.933, +527
RbAgF2 (I41/amd) -1.921, +532
K2Ag3Sn5 (Ibam) -0.113, +543
KAgF2 (R-3m) -1.915, +545
AgSnF6 (P-1) -2.048, +551
KAg5 (P6/mmm) 0.063, +554
K6SnF12 (R-3) -2.559, +555
KRbAg10 (Pmmm) 0.078, +567
RbSn4 (C2/m) -0.120, +570
RbAg5 (P6/mmm) 0.093, +580
RbAg2F3 (Pmmn) -1.621, +588
Rb2AgSn6 (P-3m1) -0.147, +589
K2AgSn6 (P-3m1) -0.153, +590
Ag3F2 (C2/m) -0.785, +593
K3SnF9 (C2/c) -2.480, +596
Ag2SnF7 (C2/c) -1.822, +602
KAg2F3 (Cmc21) -1.612, +602
Ag3SnF8 (C222) -1.693, +614
K2AgF4 (P21/c) -2.192, +619
Rb3Ag2F6 (I4/mmm) -2.052, +623
Ag4F3 (Cm) -0.853, +624
Rb2AgF4 (I4/mmm) -2.173, +629
RbSn3 (C2/m) -0.194, +634
Rb2AgF4 (P21/c) -2.166, +637
K4Rb3F8 (C2/m) -2.567, +640
K2AgF4 (Cmce) -2.171, +641
K3Ag2F6 (I4/mmm) -2.041, +642
Rb2AgF4 (I4/mmm) -2.155, +648
K3Rb4F8 (C2/m) -2.555, +651
RbAgSn2 (Cmcm) -0.143, +653
KAg5F6 (C2/m) -1.312, +656
Rb2SnF8 (C2/m) -2.391, +657
KAg3F4 (Pm-3n) -1.433, +658
KAgSn2 (Cmcm) -0.140, +663
K2SnF8 (C2/m) -2.385, +668
K2AgF4 (I4/mmm) -2.138, +673
Rb3Ag2F7 (I4/mmm) -2.055, +684
Ag6F5 (C2/m) -0.874, +691
Rb2Ag2F5 (P4/mmm) -1.871, +692
RbSn3 (P63/mmc) -0.137, +692
Ag4F3 (Amm2) -0.784, +693
RbAg2Sn (Pmmn) -0.059, +704
KSn3 (P63/mmc) -0.129, +707
K3Ag2F7 (Ccce) -2.035, +712
K2Ag2F5 (C2/m) -1.854, +715
K2Ag7 (R-3m) 0.069, +725
AgF (Fm-3m) -0.996, +726
AgF (P21/m) -0.996, +726
Rb4Ag3F10 (I4/mmm) -1.982, +731
KRb4F6 (R-3c) -2.477, +732
K3Ag2F7 (I4/mmm) -2.012, +735
Ag6SnF12 (R-3) -1.445, +737
K2Ag3F6 (P-62m) -1.664, +751
KRb2AgF6 (I4/m) -2.191, +754
K4Ag3F10 (I4/mmm) -1.958, +762
Rb5F6 (C2/m) -2.440, +766
RbAgF3 (I4/mcm) -1.881, +769
RbAgF3 (Cmmm) -1.881, +769
Ag2SnF8 (C2/m) -1.743, +774
KAg2F4 (P21/m) -1.615, +775
K4Sn9 (P21/c) -0.220, +778
KRb4Ag3F12 (Im-3m) -2.016, +782
RbAg2F4 (P21/m) -1.603, +783
K2Rb2F5 (Cmce) -2.434, +784
K3AgF6 (P21/c) -2.167, +785
RbAgF3 (Pm-3m) -1.864, +786
KAgF3 (Pnma) -1.869, +787
RbAg2F4 (I41/a) -1.594, +791
KAg2F4 (Pnma) -1.598, +792
Rb3AgF6 (P21/c) -2.150, +793
KAgF3 (Pm-3m) -1.846, +811
KAgF3 (Pm-3m) -1.833, +823
K2RbAg9 (R-3m) 0.091, +826
RbSn2 (C2/m) -0.231, +830
RbSn2 (Cmcm) -0.217, +844
KSn2 (C2/m) -0.223, +848
KSn2 (C2/m) -0.221, +850
KAg6F8 (P-3) -1.182, +851
RbSn2 (C2/m) -0.209, +852
KSn2 (P63/mmc) -0.208, +863
KAgSn (I4/mmm) -0.160, +867
KAg5F8 (P-1) -1.307, +872
RbAg3 (R-3m) 0.146, +876
RbAgSn (I4/mmm) -0.140, +877
KAg4F7 (Cm) -1.377, +878
Rb3AgSn4 (Pmmn) -0.276, +884
KAg3 (R-3m) 0.149, +887
RbAg5F8 (C2/m) -1.287, +890
Rb5Sn9 (R-3m) -0.232, +895
K2AgF5 (C2/c) -1.988, +902
Ag5F6 (C2/m) -0.974, +904
K3AgSn4 (Pmmn) -0.267, +905
Rb2AgF5 (P4/mmm) -1.972, +911
Rb4Ag7Sn2 (R-3m) 0.002, +921
Rb2Ag3F8 (P4/mmm) -1.642, +927
Ag3F4 (I-42d) -1.030, +938
K2Ag3F8 (P4/mmm) -1.625, +948
KAg3F6 (Cmmm) -1.408, +954
RbAg3F6 (Cmmm) -1.404, +954
K4Ag3F12 (Im-3) -1.842, +955
Rb4Ag3F12 (Im-3) -1.822, +968
Ag5F7 (P-1) -1.040, +969
KAg7F12 (Im-3) -1.242, +972
Rb3Ag4F12 (Im-3m) -1.663, +974
Rb2Ag3Sn (Pmma) -0.011, +984
K2Ag3Sn (Pmma) -0.020, +985
K3Ag4F12 (Im-3) -1.650, +991
K2F3 (Imma) -2.252, +995
RbAg2F5 (I4/mmm) -1.516, +1002
KRb2Ag7 (Cmmm) 0.125, +1004
Rb3Ag7 (Cmmm) 0.128, +1004
KRbF3 (Imma) -2.233, +1008
K3Ag7 (Cmmm) 0.129, +1014
Ag3F4 (P63/m) -0.952, +1016
Rb3AgF7 (P4/mbm) -1.971, +1017
KAg2F5 (I4/mmm) -1.501, +1020
K3AgF7 (Cm) -1.946, +1051
Rb2F3 (Cmc21) -2.183, +1051
KAgF4 (I4/mcm) -1.735, +1053
KAgF4 (Ibam) -1.735, +1053
RbAgF4 (P21/c) -1.725, +1058
Ag2F3 (R-3c) -1.008, +1058
RbAgF4 (Ibam) -1.723, +1060
RbAgF4 (I4/mcm) -1.723, +1060
KAg2 (P63/mmc) 0.081, +1065
KAg2 (Fd-3m) 0.096, +1079
KAg6F12 (R-3m) -1.236, +1094
Rb3Sn4 (Immm) -0.228, +1099
K3RbAg8 (R3m) 0.118, +1099
RbAg2 (I4/mcm) 0.153, +1126
Ag5F8 (C2/m) -0.986, +1134
Ag3F5 (C2/m) -1.012, +1140
Rb3F5 (Fdd2) -2.104, +1144
Ag2F3 (R-3c) -0.922, +1144
Rb2AgF6 (C2/m) -1.792, +1153
Rb2AgF6 (Fm-3m) -1.784, +1161
KRbAgF6 (Cm) -1.782, +1166
K2AgF6 (P-3m1) -1.780, +1172
K2Ag2Sn (Immm) -0.022, +1184
K6AgF12 (R-3) -1.914, +1193
RbSn (I41/acd) -0.331, +1195
K2AgF6 (Fm-3m) -1.741, +1211
KSn (I41/acd) -0.329, +1212
RbAg2F6 (P4/mmm) -1.401, +1220
KAg2F6 (P4/mmm) -1.400, +1224
AgF2 (Pbca) -1.061, +1235
AgF2 (P21/c) -1.057, +1239
K2Ag3 (Immm) 0.098, +1278
K2Ag3 (Cmce) 0.103, +1283
KRbAg3 (Imm2) 0.112, +1286
Rb2Ag3 (Immm) 0.120, +1288
Rb3AgF8 (P63mc) -1.738, +1288
RbAg2F7 (C2/c) -1.384, +1319
RbAg3F9 (P6/mmm) -1.191, +1418
KF2 (C2) -1.854, +1426
RbF2 (I4/mmm) -1.837, +1432
KF2 (I4/mmm) -1.841, +1439
K23Ag12Sn9 (I-42m) -0.122, +1448
KAgF5 (C2/c) -1.423, +1459
KAgF5 (C2/m) -1.402, +1480
RbAgF5 (P4/mmm) -1.395, +1482
KAg4F12 (Im-3m) -1.116, +1489
RbAg4F12 (Im-3m) -1.111, +1492
Ag2F5 (P-1) -0.960, +1500
K5Ag6 (Cmmm) 0.159, +1500
K6Ag7 (R-3m) 0.140, +1501
Rb2AgF7 (Fm-3m) -1.488, +1507
K2RbF6 (C2/m) -1.761, +1515
KF2 (P42/mnm) -1.764, +1516
KRb2F6 (Cmmm) -1.738, +1535
Ag3F8 (P21/c) -0.938, +1567
RbAg (R-3m) 0.140, +1600
Rb2AgF8 (C2/m) -1.435, +1601
KRbAg2 (Cmcm) 0.140, +1608
KAg (R-3m) 0.138, +1613
RbAg2F8 (C2/m) -1.114, +1657
RbAgF6 (R-3m) -1.231, +1717
AgF3 (P6122) -0.856, +1727
KAgF6 (R-3m) -1.219, +1733
K5Ag4 (C2/m) 0.138, +1778
AgF3 (R-3c) -0.761, +1822
K6AgSn2 (R-3m) -0.107, +1889
K3Ag2 (Immm) 0.132, +1902
KF3 (Pnma) -1.406, +1915
RbF3 (P212121) -1.395, +1918
RbF3 (P21) -1.394, +1919
KF3 (P212121) -1.395, +1926
KF3 (P212121) -1.394, +1927
KF3 (P212121) -1.387, +1933
KRbF6 (C2/m) -1.374, +1943
K9Sn4 (Cmcm) -0.135, +1949
K9Sn4 (P63/mmc) -0.135, +1949
K7Sn3 (P21/m) -0.120, +1985
RbF3 (P212121) -1.298, +2015
K5Sn2 (R-3m) -0.114, +2031
K13Sn5 (P-3m1) -0.123, +2045
KRb3Ag2 (C2/m) 0.102, +2054
KRbAg (C2/m) 0.099, +2056
K3RbAg2 (C2/m) 0.098, +2060
K2Ag (P-1) 0.095, +2062
RbF3 (Cmcm) -1.198, +2115
K3Sn (Fm-3m) -0.063, +2182
K5Ag2 (C2/c) 0.118, +2225
RbF4 (P1) -1.087, +2252
K7Sn2 (Cmmm) -0.059, +2265
K15Sn4 (I-43d) -0.092, +2265
RbF4 (P4/mbm) -1.061, +2278
RbF5 (C2/c) -0.881, +2476
KF5 (I41/amd) -0.877, +2485
K13Sn2 (P-1) -0.032, +2543
Rb2F13 (P-1) -0.693, +2681
Rb (Fm-3m) 0.000, +2920
Rb (I4/mmm) 0.000, +2920
Rb (Im-3m) 0.001, +2921
Rb (P-1) 0.001, +2921
K (Fm-3m) 0.000, +2951
K (R-3m) 0.001, +2952
K (P63/mmc) 0.001, +2952
K (Im-3m) 0.003, +2954
F2 (C2/c) 0.000, +3444
F2 (Cmce) 0.001, +3445
F2 (C2/m) 0.002, +3446

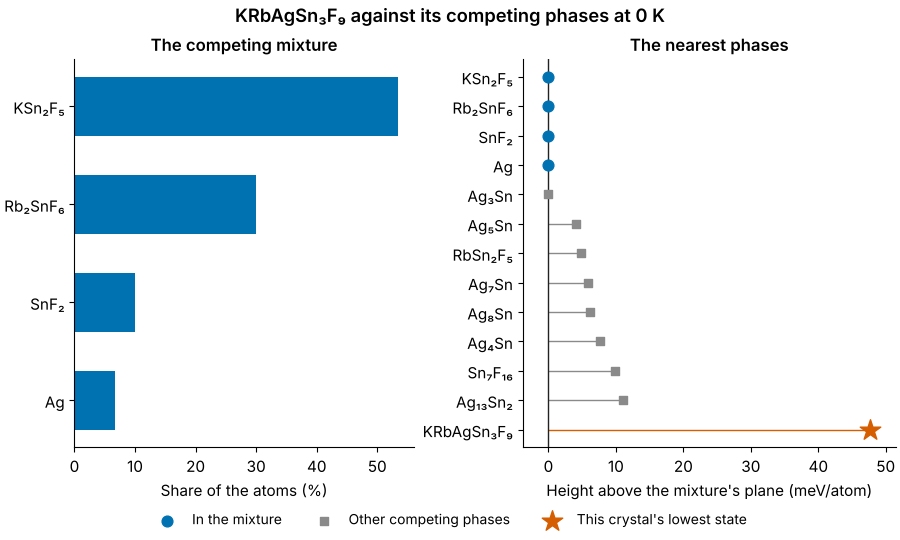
At 0 K the lowest state of KRbAgSn3F9 lies 47.7 meV/atom above the lowest mixture of the competing phases that were tried, which by shares of the atoms is 53% KSn2F5, 30% Rb2SnF6, 10% SnF2 and 6.7% Ag. On the right, the lowest form of each nearby phase is set against a plane through the mixture's energies. With fewer phases than elements that plane isn't unique, so the other phases' heights depend on its choice.

## The polymorphs against temperature

A polymorph is one ordered structure, or one framework with all its orderings, and states of nearly the same structure count as one. Its free energy is its static energy, with the free energy of its own orderings if it has any, plus harmonic vibrations, which for a framework are interpolated between those of up to three orderings. The symmetry copies of a framework's lowest ordering don't count as entropy in it, though some may remain where its symmetry wasn't found. Polymorphs don't mix: at each temperature the crystal takes the one of lowest free energy. The harmonic estimate flatters floppy frameworks, above all when hot, and knows nothing of melting. Orderings are worked out for only a few frameworks at most, so any other polymorph has no entropy of mixing, and its free energy is an upper bound.

The polymorphs in order of free energy at 300 K, with the space group (at a tolerance of its own, so it can differ from the other tables') and the volume in Å³/atom of the lowest state, and the energy in meV per atom above the products: static, and then the free energy at 100, 300, 600 and 900 K:
F1, P1, 18.28: +47.7; +47.8, +46.4, +44.2, +42.3 (orderings of one framework)
F2, P1, 18.45: +49.9; +49.4, +47.4, +44.0, +40.6 (orderings of one framework)
S274, P1, 18.49: +56.2; +54.7, +51.1, +45.8, +40.6
S544, P1, 18.48: +60.4; +58.4, +54.6, +48.9, +43.3 (soft modes, so its free energy is rough)
F3, P-1, 18.09: +58.5; +57.7, +55.1, +50.6, +45.8 (orderings of one framework)
S574, Cc, 18.46: +60.6; +59.1, +55.4, +50.0, +44.7
S746, P1, 18.35: +62.5; +60.4, +55.9, +49.2, +42.7 (soft modes, so its free energy is rough)
S742, P1, 18.38: +62.4; +60.2, +56.0, +49.8, +43.6 (soft modes, so its free energy is rough)
S621, P1, 18.45: +61.0; +59.7, +56.2, +51.1, +46.2
S751, P1, 18.44: +62.1; +60.5, +56.5, +50.2, +44.1 (its lowest state is S716; soft modes, so its free energy is rough)
S610, P1, 18.39: +60.9; +60.0, +57.3, +53.5, +49.8
S713, Cc, 18.41: +62.1; +60.4, +57.7, +52.0, +46.0 (soft modes, so its free energy is rough)
S800, P1, 18.40: +63.0; +61.1, +58.2, +53.6, +48.4
S1466, P1, 18.49: +76.2; +73.1, +67.1, +58.1, +49.1 (soft modes, so its free energy is rough)
S1602, P-1, 20.90: +80.5; +79.6, +76.8, +73.0, +69.2 (vibrations borrowed from the most alike state)
S1584, P1, 17.38: +79.9; +79.2, +77.9, +76.0, +74.2 (vibrations borrowed from the most alike state)
S1754, Imm2, 18.71: +87.0; +84.3, +79.5, +72.1, +64.8 (vibrations borrowed from the most alike state; soft modes, so its free energy is rough)

Would KRbAgSn3F9 split into other compounds? At each temperature in K, its lowest polymorph, that polymorph's free energy in meV per atom above the products', so that it splits where this is positive, and the reaction:
0 (static): S1, +47.7; 2 KRbAgSn3F9 → SnF2 + 2 Ag + 2 KSn2F5 + Rb2SnF6
100: F1, +47.8; 2 KRbAgSn3F9 → SnF2 + 2 Ag + 2 KSn2F5 + Rb2SnF6
200: F1, +47.1; 2 KRbAgSn3F9 → SnF2 + 2 Ag + 2 KSn2F5 + Rb2SnF6
300: F1, +46.4; 2 KRbAgSn3F9 → SnF2 + 2 Ag + 2 KSn2F5 + Rb2SnF6
450: F1, +45.2; 2 KRbAgSn3F9 → 2 Ag + 2 KSn2F5 + Rb2SnF6 + SnF2
600: F2, +44.0; 2 KRbAgSn3F9 → 2 Ag + 2 KSn2F5 + Rb2SnF6 + SnF2
750: F2, +42.3; 2 KRbAgSn3F9 → 2 Ag + 2 KSn2F5 + Rb2SnF6 + SnF2
900: F2, +40.6; 2 KRbAgSn3F9 → 2 Ag + 2 KSn2F5 + Rb2SnF6 + SnF2

In this potential, at 100, 200, 300, 450, 600, 750 and 900 K KRbAgSn3F9 is unstable, and would split into Ag, KSn2F5, Rb2SnF6 and SnF2. The products are the lowest mixture of the competing phases at each temperature, as ordered harmonic solids or ideal gases at 1 bar. There are no liquids, so a temperature at which a gas appears is rough. They form no solid solutions, which flatters a hot crystal. Nothing here says how fast it would split. SnF2 and KSn2F5 had over 1% of imaginary modes in a small supercell, which were counted as real, so the products' free energy is rough.

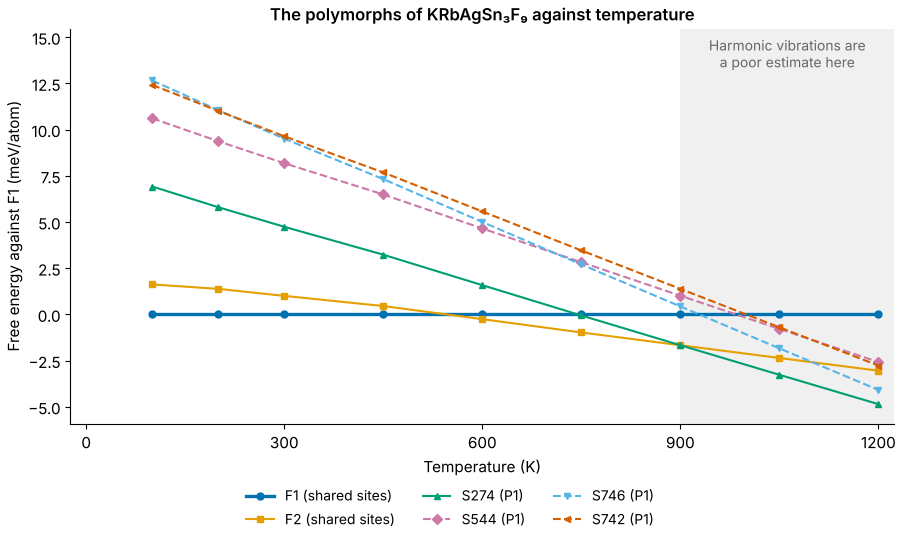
The free energies of the 6 polymorphs that come nearest to the lowest at some temperature up to 900 K, each with harmonic vibrations and any orderings of its own. The lowest is F1 from 100 to 450 K and F2 from 600 to 900 K. The next is F2 at 300 K, 1.0 meV/atom higher, and S274 at 900 K, 0.0 meV/atom higher. Dashed lines are rough: S544, S746 and S742 owe much to soft modes, where the harmonic estimate is poor.

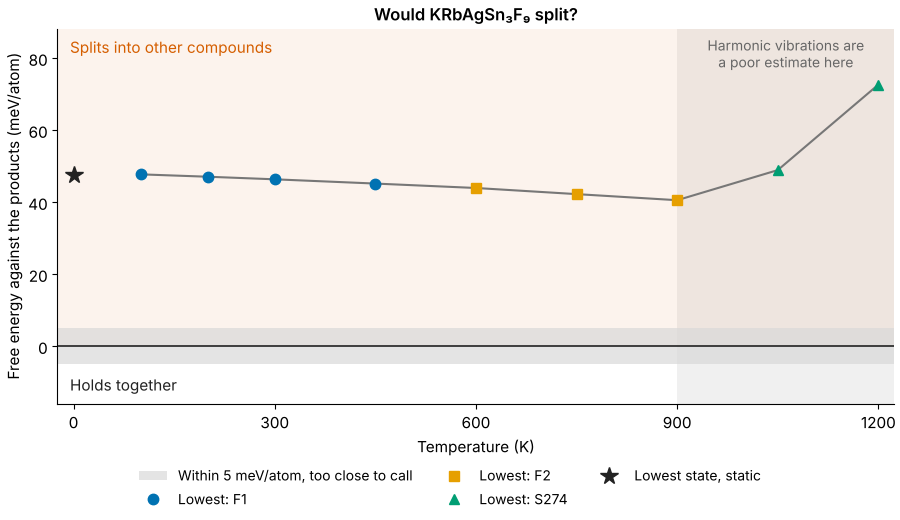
The free energy of the lowest polymorph against the lowest products at each temperature, in the learned potential with harmonic vibrations on both sides. It lies at +46.4 meV/atom at 300 K and +40.6 at 900 K. The products are Ag, KSn2F5, Rb2SnF6 and SnF2 at 300 K, and the same at 900 K. By 1200 K they are Ag, K3SnF7, Rb3SnF7, RbSnF3 and SnF2 gas. They form no solid solutions, and nothing is allowed to melt.
